# Band edges against the vacuum: MnSnN6O18, polymorph S1

The nominal charges in MnSnN6O18 are Mn +4, Sn +2, N +5 and O -2.

## Set-up

The slabs are cut from polymorph S1, as DFT relaxed it. All the spins start parallel. No other order or filling of the orbitals was tried in the slabs. U is 2.2 eV on Mn, as calculated for this crystal. The crystal's cell and atoms were relaxed without U, and are kept. The slabs are those of the surface energies, with the same indices.

A crystal's levels have no zero of their own, so a slab ties them to the vacuum. A thin slab's own levels are moved by its faces and by confinement, so the crystal's edges are carried into it instead, by the potential at the cores of the atoms in its middle. The ionisation energy runs from the valence top to the vacuum, and the electron affinity from the conduction bottom. Both depend on the face, through its dipole.

## The crystal

In r²SCAN+rVV10+U on a 5×4×4 mesh, VASP printed the potential at each atom's core, and the levels at the k-points of the two edges:

```
 average (electrostatic) potential at core
       1-130.5408       2-130.5384       3-130.5384       4-130.5408       5-130.5384
       6-130.5408       7-122.8498       8-122.8801       9-122.8801      10-122.8615
      11-122.8498      12-122.8614      13-122.8768      14-122.8801      15-122.8768
      16-122.8498      17-123.0469      18-123.0468      19-123.0316      20-123.0317
      21-123.0468      22-122.8768      23-122.8615      24-123.0317      25 -95.5743
      26 -84.5542

 spin component 1
 k-point     2 :       0.2000    0.0000    0.0000
  band No.  band energies     occupation 
     84       0.8435      1.00000
     85       1.6871      1.00000
     86       1.7201      1.00000
     87       4.2049      0.00000
     88       4.9397      0.00000
     89       5.1341      0.00000

 spin component 2
 k-point     1 :       0.0000    0.0000    0.0000
  band No.  band energies     occupation 
     79       0.7091      1.00000
     80       0.8525      1.00000
     81       0.8525      1.00000
     82       4.1336      0.00000
     83       5.0755      0.00000
     84       5.0755      0.00000
```

The highest filled level is 1.720 eV and the lowest empty one 4.134, on the crystal's own zero. The gap on this mesh is 2.414 eV.

## The (001) face

The slab has 78 atoms in 3 repeats of the crystal, and as cut is 14.0 Å thick. No thicker one was run in DFT.

This is VASP's electrostatic energy of an electron, averaged over planes, on the slab's own zero. Each pair is a height above the slab's middle in Å and the energy in eV.

```
−13.63 6.369; −13.13 6.368; −12.63 6.368; −12.13 6.367; −11.63 6.366; −11.13 6.365; −10.63 6.363; −10.13 6.359; −9.63 6.344; −9.13 6.247; −8.63 5.517; −8.13 0.036; −7.63 −11.070; −7.13 −4.053; −6.63 1.962; −6.13 1.843; −5.63 2.209; −5.13 −3.480; −4.63 −13.455; −4.13 −0.957; −3.63 1.976; −3.13 2.160; −2.63 2.205; −2.13 −7.999; −1.63 −13.423; −1.13 −0.350; −0.63 0.228; −0.13 0.005; 0.37 −8.180; 0.87 −14.964; 1.37 −0.746; 1.87 0.390; 2.37 1.250; 2.87 0.940; 3.37 −10.920; 3.87 −13.552; 4.37 −1.815; 4.87 −3.095; 5.37 −3.499; 5.87 −8.527; 6.37 −15.994; 6.87 −0.468; 7.37 2.948; 7.87 3.394; 8.37 3.454; 8.87 3.464; 9.37 3.467; 9.87 3.468; 10.37 3.469; 10.87 3.470; 11.37 3.471; 11.87 3.472; 12.37 3.472; 12.87 3.473; 13.37 3.473; 13.87 3.473
```

The vacuum level, read 1.5 Å from the cell's edge, is 6.368 eV below the slab and 3.472 above it. It changes by 0.001 eV over the next 0.7 Å inward.

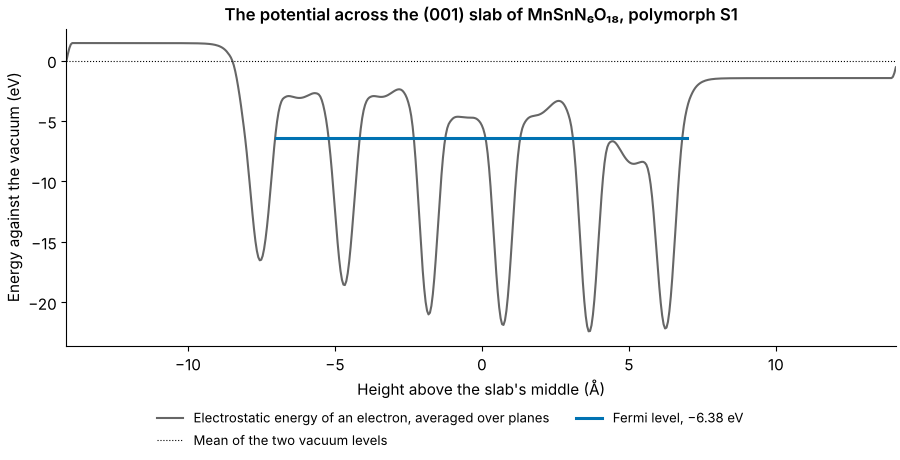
The potential across the (001) slab in r²SCAN+rVV10+U, with its Fermi level. The step at the cell's edge is the dipole correction.

At each point of the relaxation the driver returned the mean vacuum level and the held cores' mean potential, in eV.

| Point | Vacuum | Cores | Difference |
| --- | --- | --- | --- |
| 1 | 5.166 | −126.396 | 131.562 |
| 2 | 4.973 | −126.250 | 131.223 |
| 3 | 4.930 | −126.378 | 131.308 |
| 4 | 4.895 | −126.324 | 131.219 |
| 5 | 4.920 | −126.423 | 131.343 |
| 6 | 4.751 | −126.159 | 130.910 |
| 7 | 5.007 | −126.627 | 131.634 |
| 8 | 4.843 | −126.299 | 131.142 |

```
 E-fermi :  -1.4563     XC(G=0):  -5.9032     alpha+bet : -4.9149
```

The slab's Fermi level is −1.456 eV, so its work function is 7.82 and 4.93 eV below and above. The crystal has a gap and this slab has none, so the face's own states hold the Fermi level, and it gives no band edges.

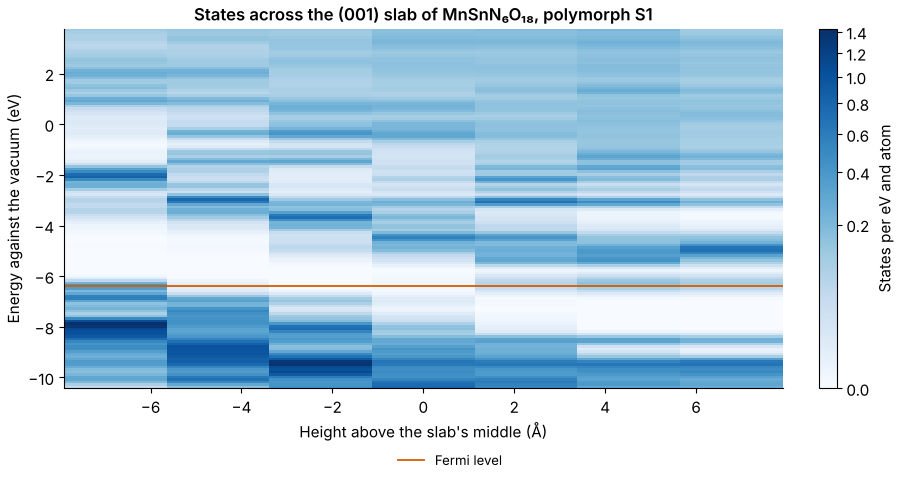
The density of states in slices across the (001) slab in r²SCAN+rVV10+U, counting only what lies within the atoms' spheres, with each atom shared between its two nearest slices. It comes from a 3×3×1 mesh with each level broadened by a Gaussian of 0.1 eV, so edges are blurred and a wide band can show false dips. The colour scale is stretched at its low end, so that faint states show.

## Limits

The faces are clean and in vacuum. Water, adsorbates or another termination add dipoles, which would move these levels. Spin–orbit coupling is left out, and would move an edge that lies on a heavy element. An edge that lies in a shell with a U moves with that U, whose own error isn't in the bar, and multiplets are left out. (001) gives no band edges, since its slab has no gap, so the face's own states set the potential inside it.
